# Isotope shifts of the vibrations: NaCuAgAuO2, polymorph F1

The nominal charges in NaCuAgAuO2 are Na +1, Cu +1, Ag +1, Au +1 and O -2.

## Ordering F1-1 (P2_1/m)

It stands for 85% of the polymorph at 300 K. Its modes are its own, so what follows isn't averaged with other orderings.

The modes are from r²SCAN+rVV10 with a Hubbard U of 6.06 eV on Cu, in our DFT code. The log of the vibrations tells of the spins and the U.

Changing an isotope changes the masses and leaves the force constants alone, so the shifts show which atoms each line belongs to. The dynamical matrix was built again from the force constants that were calculated for the vibrations at Γ, with each of the elements below in turn given another mass, and modes were paired by the overlap of their eigenvectors. A star marks a pair whose squared overlap is under 0.7, where the new mass mixes neighbouring modes and the shift means little. The masses are physical constants.

| Element | Usual mass (amu) | Substituted mass (amu) |
| --- | --- | --- |
| O | 15.999 | 17.999 |
| Cu | 63.546 | 64.928 |
| Ag | 107.868 | 108.905 |

| cm⁻¹ | Symmetry | O's share (%), and shift with ¹⁸O (cm⁻¹) | Cu's share (%), and shift with ⁶⁵Cu (cm⁻¹) | Ag's share (%), and shift with ¹⁰⁹Ag (cm⁻¹) |
| --- | --- | --- | --- | --- |
| 27.2 | Au | 19, -0.32 | 38, -0.11 | 9, -0.01 |
| 29.9 | Bu | 20, -0.36 | 39, -0.13 | 7, -0.01 |
| 35.0 | Bg | 7, -0.15 | 14, -0.05 | 52, -0.09 |
| 40.4 | Ag | 6, -0.16 | 13, -0.06 | 53, -0.10 |
| 46.1 | Ag | 3, -0.10 | 4, -0.02 | 23, -0.05 |
| 46.4 | Bg | 4, -0.12 | 8, -0.04 | 76, -0.17 |
| 48.0 | Au | 2, -0.07 | 5, -0.02 | 90, -0.21 |
| 48.7 | Bu | 4, -0.14 | 10, -0.05 | 21, -0.05 |
| 53.8 | Bu | 16, -0.50 | 39, -0.22 | 5, -0.01 |
| 55.0 | Bg | 16, -0.53 | 33, -0.19 | 36, -0.09 |
| 58.4 | Ag | 19, -0.66 | 38, -0.24 | 16, -0.04 |
| 59.0 | Bg | 0, 0.00 | 0, 0.00 | 1, 0.00 |
| 59.5 | Au | 0, -0.01 | 1, 0.00 | 0, 0.00 |
| 64.1 | Au | 20, -0.82 | 43, -0.30 | 13, -0.04 |
| 66.6 | Ag | 10, -0.39 | 25, -0.18 | 42, -0.14 |
| 67.6 | Au | 4, -0.14 | 9, -0.06 | 61, -0.20 |
| 72.6 | Bu | 13, -0.64 | 28, -0.23 | 27, -0.10 |
| 77.7 | Bu | 12, -0.53 | 24, -0.19 | 41, -0.15 |
| 78.6 | Bg | 0, 0.00 | 0, 0.00 | 34, -0.13 |
| 83.6 | Bu | 5, -0.27 | 1, -0.01 | 57, -0.23 |
| 85.0 | Bg | 26, -1.35 | 57, -0.52 | 0, 0.00 |
| 85.2 | Ag | 5, -0.25 | 1, -0.01 | 50, -0.20 |
| 88.2 | Ag | 8, -0.63 | 23, -0.27 | 27, -0.12 |
| 89.9 | Ag | 13, -0.52 | 36, -0.30 | 16, -0.06 |
| 107.0 | Bu | 8, -0.51 | 36, -0.42 | 22, -0.11 |
| 110.2 | Ag | 24, -1.68 | 55, -0.66 | 7, -0.04 |
| 120.3 | Ag | 4, -0.33 | 19, -0.24 | 43, -0.25 |
| 121.0 | Bu | 2, -0.17 | 2, -0.02 | 70, -0.41 |
| 124.1 | Ag | 8, -0.67 | 13, -0.17 | 20, -0.11 |
| 137.2 | Bu | 4, -0.37 | 4, -0.06 | 26, -0.17 |
| 137.3 | Ag | 9, -0.86 | 3, -0.04 | 23, -0.15 |
| 149.9 | Ag | 24, -2.14 | 4, -0.06 | 21, -0.15 |
| 155.9 | Bu | 9, -1.03 | 16, -0.27 | 6, -0.05 |
| 167.1 | Bu | 3, -0.42 | 44, -0.78 | 42, -0.33 |
| 168.3 | Ag | 4, -0.36 | 46, -0.82 | 37, -0.29 |
| 178.6 | Bu | 44, -4.58 | 8, -0.14 | 4, -0.03 |
| 198.9 | Ag | 32, -3.57 | 3, -0.07 | 1, -0.01 |
| 202.5 | Au | 2, -0.31 | 17, -0.36 | 0, 0.00 |
| 203.1 | Bg | 2, -0.27 | 16, -0.35 | 0, 0.00 |
| 225.3 | Au | 1, -0.10 | 20, -0.49 | 0, 0.00 |
| 225.3 | Bg | 1, -0.10 | 20, -0.49 | 0, 0.00 |
| 252.5 | Bu | 49, -7.00 | 19, -0.52 | 2, -0.02 |
| 255.2 | Ag | 26, -3.63 | 18, -0.48 | 3, -0.03 |
| 292.7 | Bu | 12, -2.85 | 15, -0.46 | 0, 0.00 |
| 293.9 | Ag | 5, -0.83 | 14, -0.44 | 0, 0.00 |
| 307.0 | Bu | 27, -9.23* | 14, -0.48 | 1, -0.02 |
| 308.7 | Ag | 20, -7.56* | 15, -0.51 | 1, -0.01 |
| 314.8 | Bu | 63, -6.97* | 6, -0.18 | 8, -0.11 |
| 323.4 | Ag | 69, -8.79 | 5, -0.18 | 10, -0.15 |
| 333.0 | Bu | 63, -10.76 | 8, -0.29 | 1, -0.02 |
| 367.2 | Ag | 80, -16.56 | 6, -0.24 | 2, -0.03 |
| 383.0 | Au | 100, -21.90 | 0, 0.00 | 0, 0.00 |
| 383.0 | Bg | 100, -21.90 | 0, 0.00 | 0, 0.00 |
| 390.0 | Bu | 90, -19.92 | 2, -0.08 | 8, -0.14 |
| 400.2 | Ag | 89, -20.34 | 5, -0.19 | 6, -0.11 |
| 459.5 | Au | 100, -26.26 | 0, -0.01 | 0, 0.00 |
| 460.6 | Bg | 100, -26.34 | 0, 0.00 | 0, 0.00 |
| 480.6 | Bu | 99, -27.08 | 1, -0.04 | 0, 0.00 |
| 502.7 | Au | 72, -20.66 | 25, -1.32 | 0, 0.00 |
| 502.7 | Bg | 72, -20.66 | 25, -1.32 | 0, 0.00 |
| 509.2 | Ag | 98, -28.59 | 2, -0.11 | 0, 0.00 |
| 518.5 | Bu | 77, -23.08 | 21, -1.16 | 0, 0.00 |
| 520.8 | Ag | 75, -21.91 | 23, -1.24 | 0, 0.00 |
| 539.4 | Bu | 95, -28.66 | 4, -0.23 | 0, -0.01 |
| 558.5 | Au | 71, -22.33 | 28, -1.69 | 0, 0.00 |
| 565.9 | Bg | 72, -23.08 | 27, -1.64 | 0, 0.00 |
| 570.6 | Ag | 99, -32.21 | 1, -0.06 | 0, 0.00 |
| 626.5 | Bu | 70, -24.67 | 30, -2.00 | 0, 0.00 |
| 632.7 | Ag | 71, -25.43 | 29, -1.92 | 0, 0.00 |

For a small change of mass, or a mode that the element dominates, and unless the mode mixes with a near one of its own symmetry, a shift is close to ω[√(1 − s(1 − m/m′)) − 1], where m and m′ are the two masses and s is the element's share of the kinetic energy. That is exact for a diatomic molecule, and for any mode to first order in the change of mass. For the mode at 571 cm⁻¹ (Ag) with ¹⁸O that is 570.6 × [√(1 − 0.988 × 0.1111) − 1] = -32.23 cm⁻¹, against -32.21 from the whole matrix. The shifts are harmonic, and leave out the change of volume and the disorder of a mixture of isotopes.

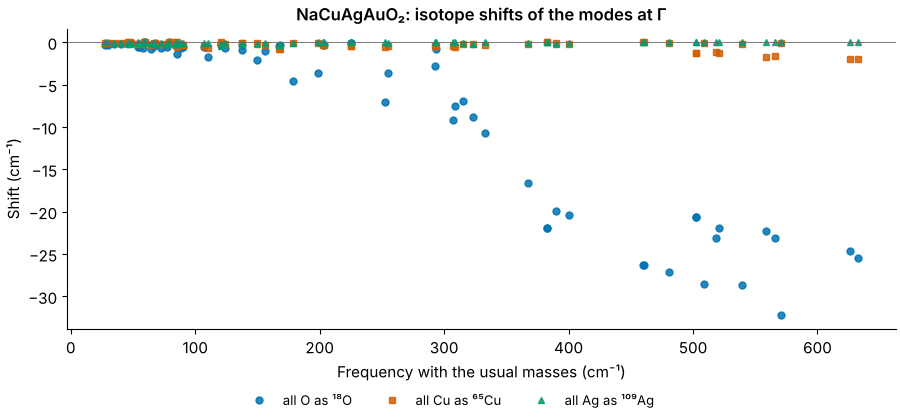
How far each real mode at Γ of ordering F1-1 (P2_1/m) moves when all atoms of one element are given another isotope's mass.

## Ordering F1-19 (P1)

It stands for 13% of the polymorph at 300 K. Its modes are its own, so what follows isn't averaged with other orderings.

The modes are from r²SCAN+rVV10 with a Hubbard U of 6.06 eV on Cu, in our DFT code. The log of the vibrations tells of the spins and the U.

Changing an isotope changes the masses and leaves the force constants alone, so the shifts show which atoms each line belongs to. The dynamical matrix was built again from the force constants that were calculated for the vibrations at Γ, with each of the elements below in turn given another mass, and modes were paired by the overlap of their eigenvectors. A star marks a pair whose squared overlap is under 0.7, where the new mass mixes neighbouring modes and the shift means little. The masses are physical constants.

| Element | Usual mass (amu) | Substituted mass (amu) |
| --- | --- | --- |
| O | 15.999 | 17.999 |
| Cu | 63.546 | 64.928 |
| Ag | 107.868 | 108.905 |

| cm⁻¹ | Symmetry | O's share (%), and shift with ¹⁸O (cm⁻¹) | Cu's share (%), and shift with ⁶⁵Cu (cm⁻¹) | Ag's share (%), and shift with ¹⁰⁹Ag (cm⁻¹) |
| --- | --- | --- | --- | --- |
| 28.1 | A | 19, -0.32 | 38, -0.11 | 11, -0.01 |
| 30.5 | A | 20, -0.37 | 39, -0.13 | 8, -0.01 |
| 32.8 | A | 5, -0.10 | 10, -0.04 | 35, -0.05 |
| 39.8 | A | 5, -0.13 | 11, -0.05 | 41, -0.08 |
| 43.1 | A | 2, -0.05 | 4, -0.02 | 58, -0.12 |
| 47.6 | A | 6, -0.21 | 13, -0.07 | 39, -0.10 |
| 48.0 | A | 6, -0.17 | 13, -0.07 | 52, -0.11 |
| 49.1 | A | 3, -0.08 | 3, -0.02 | 33, -0.08 |
| 54.1 | A | 16, -0.55 | 34, -0.20 | 23, -0.06 |
| 54.3 | A | 12, -0.37 | 27, -0.16 | 16, -0.04 |
| 56.5 | A | 12, -0.45 | 26, -0.16 | 16, -0.04 |
| 59.1 | A | 1, -0.03 | 1, -0.01 | 18, -0.05 |
| 59.7 | A | 1, -0.03 | 1, -0.01 | 3, -0.01 |
| 60.8 | A | 7, -0.25 | 16, -0.10 | 41, -0.12 |
| 63.0 | A | 8, -0.33 | 21, -0.14 | 28, -0.09 |
| 64.8 | A | 1, 0.04 | 3, -0.04 | 80, -0.25 |
| 65.2 | A | 19, -0.90 | 40, -0.27 | 13, -0.04 |
| 65.4 | A | 1, -0.03 | 3, -0.01 | 6, -0.02 |
| 67.6 | A | 1, -0.03 | 1, -0.01 | 31, -0.11 |
| 67.9 | A | 5, -0.14 | 10, -0.06 | 52, -0.16 |
| 72.5 | A | 10, -0.56 | 22, -0.18 | 32, -0.11 |
| 75.6 | A | 14, -0.56 | 28, -0.22 | 27, -0.09 |
| 78.3 | A | 2, -0.12 | 2, -0.02 | 24, -0.09 |
| 78.5 | A | 0, -0.01 | 0, 0.00 | 8, -0.03 |
| 79.3 | A | 2, -0.08 | 1, -0.01 | 28, -0.11 |
| 80.6 | A | 1, -0.05 | 1, -0.01 | 15, -0.06 |
| 81.9 | A | 1, -0.08 | 1, -0.01 | 22, -0.09 |
| 82.8 | A | 1, -0.08 | 2, -0.02 | 32, -0.13 |
| 84.6 | A | 3, -0.20* | 0, 0.00 | 39, -0.16 |
| 85.8 | A | 14, -1.20* | 30, -0.44* | 34, -0.20 |
| 86.0 | A | 15, -0.44* | 35, -0.20* | 27, -0.06 |
| 86.8 | A | 12, -0.56 | 34, -0.31 | 21, -0.10 |
| 87.5 | A | 0, -0.03 | 0, 0.00 | 80, -0.33 |
| 87.9 | A | 6, -0.23 | 16, -0.11 | 43, -0.16 |
| 90.9 | A | 5, -0.27 | 2, -0.02 | 67, -0.29 |
| 92.1 | A | 3, -0.16 | 1, -0.01 | 33, -0.15 |
| 94.9 | A | 4, -0.25 | 1, -0.01 | 67, -0.30 |
| 100.5 | A | 6, -0.40 | 2, -0.02 | 63, -0.30 |
| 101.9 | A | 8, -0.53 | 1, -0.01 | 71, -0.34 |
| 104.1 | A | 7, -0.45 | 2, -0.02 | 69, -0.34 |
| 106.2 | A | 7, -0.44 | 35, -0.40 | 26, -0.13 |
| 111.3 | A | 16, -1.15 | 36, -0.44 | 4, -0.02 |
| 111.8 | A | 12, -0.89 | 34, -0.43 | 10, -0.05 |
| 113.8 | A | 17, -1.25 | 48, -0.60 | 12, -0.07 |
| 119.6 | A | 6, -0.41 | 24, -0.30 | 37, -0.21 |
| 122.1 | A | 3, -0.20 | 4, -0.05 | 67, -0.39 |
| 127.9 | A | 6, -0.50 | 19, -0.28 | 27, -0.16 |
| 129.1 | A | 2, -0.11 | 41, -0.53 | 13, -0.08 |
| 131.9 | A | 1, -0.05 | 53, -0.75 | 7, -0.05 |
| 138.7 | A | 3, -0.26 | 7, -0.11 | 35, -0.23 |
| 140.5 | A | 10, -1.02 | 4, -0.06 | 32, -0.21 |
| 142.8 | A | 1, -0.06 | 9, -0.12 | 57, -0.39 |
| 146.8 | A | 3, -0.34 | 3, -0.07 | 21, -0.15 |
| 147.1 | A | 3, -0.32 | 5, -0.08 | 20, -0.15 |
| 147.9 | A | 5, -0.51 | 7, -0.13 | 27, -0.20 |
| 148.6 | A | 2, -0.25 | 6, -0.09 | 65, -0.45 |
| 150.7 | A | 6, -0.62 | 15, -0.26 | 47, -0.35 |
| 151.7 | A | 8, -0.85 | 14, -0.23 | 40, -0.29 |
| 153.3 | A | 14, -1.32 | 5, -0.08 | 51, -0.36 |
| 154.3 | A | 2, -0.25 | 16, -0.26 | 47, -0.34 |
| 157.7 | A | 10, -1.03 | 29, -0.48 | 24, -0.18 |
| 158.6 | A | 13, -1.07 | 25, -0.43 | 32, -0.23 |
| 159.9 | A | 2, -0.12 | 1, -0.01 | 63, -0.48 |
| 163.6 | A | 5, -0.53 | 38, -0.67 | 29, -0.22 |
| 168.2 | A | 3, -0.30 | 43, -0.77 | 38, -0.30 |
| 174.1 | A | 27, -5.09* | 35, -0.74 | 6, -0.05 |
| 174.6 | A | 11, -1.17* | 54, -0.99 | 4, -0.03 |
| 175.5 | A | 39, -1.70* | 23, -0.28 | 2, -0.01 |
| 196.0 | A | 34, -3.76 | 4, -0.09 | 0, 0.00 |
| 209.1 | A | 2, -0.34 | 17, -0.39 | 0, 0.00 |
| 210.0 | A | 2, -0.30 | 16, -0.37 | 0, 0.00 |
| 221.1 | A | 1, -0.09 | 20, -0.48 | 0, 0.00 |
| 223.2 | A | 2, 0.06* | 20, -0.45 | 0, 0.00 |
| 223.9 | A | 21, -1.14* | 73, -1.91 | 0, 0.00 |
| 224.7 | A | 13, -1.09 | 82, -2.01 | 0, 0.00 |
| 226.2 | A | 64, -10.47 | 20, -0.34 | 0, 0.00 |
| 229.8 | A | 70, -10.26 | 10, -0.23 | 0, 0.00 |
| 241.5 | A | 13, -2.02 | 5, -0.13 | 0, 0.00 |
| 245.6 | A | 7, -1.05 | 3, -0.07 | 0, -0.01 |
| 252.7 | A | 11, -1.77 | 25, -0.79 | 0, 0.00 |
| 254.3 | A | 12, -1.85 | 34, -1.05 | 0, 0.00 |
| 256.5 | A | 36, -5.42 | 20, -0.54 | 2, -0.02 |
| 258.8 | A | 31, -4.26 | 19, -0.52 | 2, -0.03 |
| 260.7 | A | 22, -3.00 | 40, -1.03 | 0, 0.00 |
| 261.7 | A | 17, -2.48 | 34, -0.85 | 0, 0.00 |
| 277.7 | A | 39, -7.63 | 12, -0.38 | 1, -0.01 |
| 282.6 | A | 30, -6.30 | 8, -0.25 | 2, -0.02 |
| 290.2 | A | 6, -1.19 | 7, -0.20 | 0, 0.00 |
| 291.0 | A | 5, -1.06 | 6, -0.19 | 0, 0.00 |
| 298.8 | A | 8, -0.57* | 16, -0.48 | 0, 0.00 |
| 299.6 | A | 24, -4.34* | 49, -1.65 | 0, -0.01 |
| 299.9 | A | 5, -0.32* | 16, -0.54 | 0, 0.00 |
| 302.9 | A | 25, -5.64* | 56, -1.89 | 1, -0.01 |
| 305.0 | A | 25, -10.29* | 14, -0.48 | 1, -0.01 |
| 306.7 | A | 12, -4.94* | 17, -0.55 | 0, -0.01 |
| 316.1 | A | 60, -9.39* | 26, -0.82 | 6, -0.09 |
| 316.3 | A | 60, -8.95* | 23, -0.74 | 6, -0.09 |
| 318.9 | A | 70, -10.82* | 10, -0.36 | 6, -0.09 |
| 320.6 | A | 69, -8.07* | 8, -0.12 | 7, -0.11 |
| 321.8 | A | 21, -4.48 | 78, -2.70 | 0, 0.00 |
| 322.3 | A | 20, -4.25 | 78, -2.75 | 0, 0.00 |
| 332.7 | A | 66, -11.64 | 7, -0.26 | 0, 0.00 |
| 336.7 | A | 74, -13.75 | 0, -0.01 | 0, 0.00 |
| 338.1 | A | 72, -13.46 | 1, -0.04 | 0, 0.00 |
| 367.1 | A | 86, -17.77 | 3, -0.11 | 10, -0.17 |
| 369.6 | A | 86, -17.95 | 3, -0.13 | 10, -0.18 |
| 373.0 | A | 81, -17.07 | 5, -0.21 | 3, -0.05 |
| 384.2 | A | 100, -21.92 | 0, 0.00 | 0, 0.00 |
| 386.8 | A | 100, -22.12 | 0, 0.00 | 0, 0.00 |
| 390.9 | A | 90, -19.92 | 3, -0.11 | 7, -0.12 |
| 401.3 | A | 89, -20.41 | 4, -0.18 | 5, -0.10 |
| 425.6 | A | 96, -23.21 | 0, -0.01 | 0, 0.00 |
| 427.2 | A | 96, -23.32 | 0, -0.01 | 0, 0.00 |
| 428.9 | A | 87, -20.95 | 0, 0.00 | 0, 0.00 |
| 429.5 | A | 88, -21.30 | 0, 0.00 | 0, 0.00 |
| 465.6 | A | 94, -24.87 | 0, 0.00 | 0, 0.00 |
| 471.9 | A | 96, -25.92 | 1, -0.03 | 0, 0.00 |
| 479.7 | A | 96, -26.29 | 1, -0.03 | 0, 0.00 |
| 483.0 | A | 98, -27.06 | 0, -0.01 | 0, 0.00 |
| 484.0 | A | 96, -26.43 | 1, -0.04 | 0, 0.00 |
| 503.3 | A | 97, -27.99 | 1, -0.09 | 0, 0.00 |
| 506.5 | A | 74, -21.19 | 23, -1.24 | 0, 0.00 |
| 509.0 | A | 73, -21.00 | 25, -1.36 | 0, 0.00 |
| 517.0 | A | 82, -25.98 | 16, -0.90 | 0, 0.00 |
| 520.3 | A | 74, -21.80 | 23, -1.29 | 0, 0.00 |
| 523.8 | A | 91, -25.96 | 8, -0.39 | 0, 0.00 |
| 531.2 | A | 88, -26.64 | 11, -0.64 | 0, 0.00 |
| 532.1 | A | 89, -27.06* | 11, -0.61 | 0, 0.00 |
| 533.4 | A | 93, -27.67* | 6, -0.34 | 0, 0.00 |
| 536.6 | A | 87, -26.13 | 13, -0.74 | 0, 0.00 |
| 537.4 | A | 88, -26.51 | 11, -0.62 | 0, 0.00 |
| 549.4 | A | 76, -23.65 | 23, -1.37 | 0, 0.00 |
| 554.7 | A | 78, -24.47 | 22, -1.27 | 0, 0.00 |
| 558.3 | A | 84, -26.47 | 16, -0.95 | 0, 0.00 |
| 560.1 | A | 84, -26.57 | 16, -0.94 | 0, 0.00 |
| 580.1 | A | 99, -32.92 | 0, -0.01 | 0, 0.00 |
| 586.4 | A | 99, -33.24 | 1, -0.09 | 0, 0.00 |
| 588.0 | A | 76, -24.99 | 24, -1.47 | 0, 0.00 |
| 590.0 | A | 76, -25.01 | 24, -1.49 | 0, 0.00 |
| 634.0 | A | 70, -25.18 | 29, -1.98 | 0, 0.00 |
| 639.3 | A | 71, -25.76 | 28, -1.93 | 0, 0.00 |

For a small change of mass, or a mode that the element dominates, and unless the mode mixes with a near one of its own symmetry, a shift is close to ω[√(1 − s(1 − m/m′)) − 1], where m and m′ are the two masses and s is the element's share of the kinetic energy. That is exact for a diatomic molecule, and for any mode to first order in the change of mass. For the mode at 586 cm⁻¹ (A) with ¹⁸O that is 586.4 × [√(1 − 0.989 × 0.1111) − 1] = -33.15 cm⁻¹, against -33.24 from the whole matrix. The shifts are harmonic, and leave out the change of volume and the disorder of a mixture of isotopes.

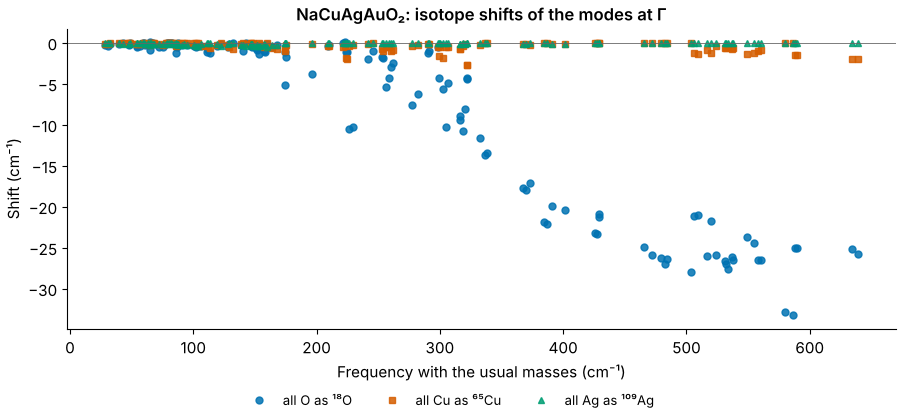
How far each real mode at Γ of ordering F1-19 (P1) moves when all atoms of one element are given another isotope's mass.
